# Inelastic neutron scattering: Sc3Si2As3F32, polymorph S1

The nominal charges in Sc3Si2As3F32 are Sc +3, Si +4, As +5 and F -1.

The phonons here are calculated in the learned interatomic potential that was used for the structure search.

A neutron that creates a phonon loses that phonon's energy, so the scattering at each momentum transfer Q maps the spectrum. For one mode of angular frequency ω and eigenvector e, the strength is |Σ b·exp(−Q·U·Q/2)·(Q·e)/√m|²·(n + 1)·ħ/(2ω). Σ runs over the primitive cell's N atoms, b is the natural element's coherent scattering length in pymatgen's table, U the atom's mean square displacement, m its mass and n the mode's occupation. The dynamical matrix is taken at Q with the atoms' positions in its phases, so e already holds the phase factor through which the atoms interfere. S(Q, E) is the sum of the strengths in an energy bin, averaged over the directions of Q, and divided by N and by the bin's width. Modes under 0.1 THz are left out.

## Polymorph S1

The phonons are the learned potential's, from a supercell of 2800 atoms. In each of 40 shells of Q, 0.25 1/Å thick, 100 vectors were drawn at random. The table gives S(Q, E) in thousandths of fm² per meV and atom, averaged over ranges of Q in 1/Å. Empty rows are skipped. Below the optical modes the scattering comes from few of the vectors, and is the least sure. Warming fills the low modes, but its thermal factor also weakens every one-phonon line, so the warm spectrum can lie under the cold one at high energies.

| Energy (meV) | 20 K, Q 0 to 2 | 20 K, Q 2 to 4 | 20 K, Q 4 to 6 | 20 K, Q 6 to 8 | 20 K, Q 8 to 10 | 300 K, Q 2 to 10 |
| --- | --- | --- | --- | --- | --- | --- |
| 0.0 to 2.6 | 15.2 | 151.3 | 368.7 | 586.1 | 754.7 | 988.3 |
| 2.6 to 5.2 | 13.3 | 117.4 | 284.4 | 416.9 | 563.3 | 362.8 |
| 5.2 to 7.8 | 11.1 | 106.4 | 255.5 | 363.4 | 508.4 | 222.0 |
| 7.8 to 10.4 | 7.4 | 65.6 | 157.7 | 228.1 | 315.8 | 120.9 |
| 10.4 to 13.0 | 4.0 | 43.3 | 101.8 | 157.1 | 212.2 | 74.3 |
| 13.0 to 15.6 | 2.4 | 33.2 | 73.5 | 120.4 | 165.2 | 55.7 |
| 15.6 to 18.2 | 1.8 | 19.2 | 46.8 | 83.8 | 109.4 | 38.8 |
| 18.2 to 20.8 | 2.1 | 18.6 | 44.6 | 82.0 | 106.2 | 38.1 |
| 20.8 to 23.4 | 0.7 | 6.6 | 16.4 | 28.9 | 36.7 | 12.4 |
| 23.4 to 26.0 | 1.3 | 14.0 | 31.4 | 61.3 | 79.7 | 25.6 |
| 26.0 to 28.6 | 1.0 | 10.1 | 25.2 | 43.6 | 62.9 | 17.0 |
| 28.6 to 31.2 | 1.5 | 17.0 | 39.5 | 66.9 | 85.8 | 19.2 |
| 31.2 to 33.8 | 2.2 | 18.5 | 45.5 | 73.9 | 96.2 | 17.9 |
| 33.8 to 36.4 | 2.1 | 13.1 | 31.6 | 54.3 | 73.4 | 13.0 |
| 36.4 to 39.0 | 0.8 | 6.8 | 15.1 | 28.3 | 39.0 | 9.3 |
| 39.0 to 41.6 | 0.5 | 3.6 | 8.5 | 15.2 | 21.7 | 5.7 |
| 41.6 to 44.2 | 1.9 | 10.2 | 25.5 | 41.9 | 60.4 | 11.2 |
| 44.2 to 46.8 | 3.2 | 15.4 | 42.4 | 70.5 | 96.4 | 13.7 |
| 46.8 to 49.4 | 3.1 | 13.8 | 38.7 | 62.9 | 85.8 | 12.2 |
| 49.4 to 52.0 | 1.2 | 6.6 | 18.5 | 30.3 | 43.9 | 7.8 |
| 52.0 to 54.6 | 0.7 | 4.3 | 11.8 | 19.2 | 27.1 | 6.4 |
| 54.6 to 57.2 | 0.3 | 1.8 | 5.2 | 8.6 | 13.6 | 3.4 |
| 57.2 to 59.8 | 0.9 | 4.2 | 12.5 | 17.9 | 31.7 | 6.9 |
| 59.8 to 62.4 | 0.6 | 3.0 | 9.7 | 15.9 | 23.1 | 3.9 |
| 62.4 to 65.0 | 0.7 | 2.6 | 7.9 | 11.4 | 18.4 | 3.5 |
| 65.0 to 67.6 | 0.5 | 2.0 | 6.6 | 10.1 | 15.2 | 2.9 |
| 67.6 to 70.2 | 0.4 | 2.7 | 7.1 | 11.1 | 16.1 | 2.8 |
| 70.2 to 72.7 | 0.4 | 1.8 | 4.6 | 7.6 | 11.1 | 2.0 |
| 72.7 to 75.3 | 0.2 | 1.1 | 2.7 | 4.4 | 6.5 | 1.3 |
| 75.3 to 77.9 | 0.5 | 1.6 | 4.6 | 6.9 | 10.3 | 2.3 |
| 77.9 to 80.5 | 0.0 | 0.1 | 0.5 | 0.4 | 0.7 | 0.2 |
| 83.1 to 85.7 | 0.4 | 0.9 | 2.9 | 5.2 | 7.2 | 1.3 |
| 85.7 to 88.3 | 0.5 | 2.0 | 5.0 | 8.3 | 11.5 | 1.2 |
| 88.3 to 90.9 | 0.1 | 0.4 | 1.3 | 2.1 | 3.2 | 0.5 |
| 90.9 to 93.5 | 0.3 | 1.6 | 3.5 | 7.0 | 8.6 | 1.5 |
| 93.5 to 96.1 | 0.4 | 2.0 | 4.1 | 7.6 | 9.4 | 1.0 |
| 96.1 to 98.7 | 0.6 | 2.8 | 6.0 | 11.9 | 14.9 | 1.5 |
| 98.7 to 101.3 | 0.7 | 3.0 | 6.3 | 12.2 | 15.4 | 1.5 |
| 101.3 to 103.9 | 0.1 | 0.6 | 1.0 | 2.0 | 2.3 | 0.3 |
| 119.5 to 122.1 | 0.1 | 0.8 | 1.1 | 2.9 | 2.7 | 0.4 |
| 124.7 to 127.3 | 0.1 | 0.8 | 0.9 | 2.1 | 1.9 | 0.2 |
| 127.3 to 129.9 | 0.1 | 1.5 | 1.8 | 4.7 | 3.8 | 0.4 |
| 129.9 to 132.5 | 0.1 | 1.4 | 1.9 | 4.7 | 4.0 | 0.5 |

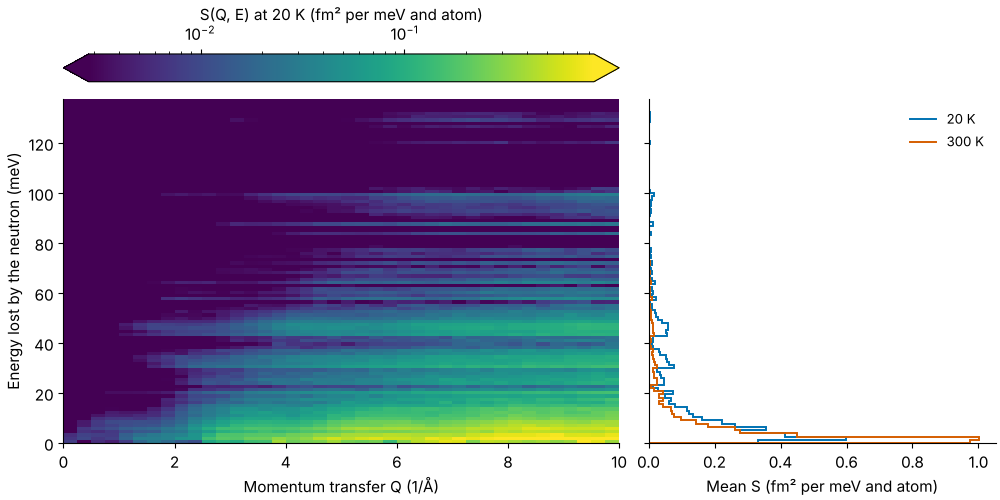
The coherent one-phonon scattering by a powder of S1 at 20 K (left, on a logarithmic scale), and its mean over Q from 2 to 10 1/Å at two temperatures (right). The speckle comes from sampling 100 vectors in each shell of Q.

These are the peaks of the mean spectrum at 20 K. A peak is a bin, 1.30 meV wide, that stands over three combined standard errors above the dip between it and any higher one. The search starts after the first bin that lies wholly above 0.1 THz, and at most the ten highest are listed. The spectrum is highest at 1.9 meV, with S = 0.5988 ±0.0101, but that bin doesn't pass this test, so the table omits it.

| Energy (meV) | THz | S (fm² per meV and atom) | Standard error of S over ten batches of directions |
| --- | --- | --- | --- |
| 5.8 | 1.41 | 0.3546 | ±0.0034 |
| 17.5 | 4.24 | 0.0679 | ±0.0010 |
| 20.1 | 4.87 | 0.0754 | ±0.0009 |
| 24.0 | 5.81 | 0.0472 | ±0.0009 |
| 30.5 | 7.38 | 0.0776 | ±0.0012 |
| 43.5 | 10.52 | 0.0563 | ±0.0006 |
| 46.1 | 11.15 | 0.0605 | ±0.0006 |
| 57.8 | 13.98 | 0.0227 | ±0.0003 |
| 64.3 | 15.55 | 0.0183 | ±0.0004 |
| 99.4 | 24.03 | 0.0153 | ±0.0003 |

## Limits

As a test, six supercells were drawn from the harmonic phonons' own distribution of displacements, with zero-point motion. This is the rms force that the harmonic constants miss in them, as a share of the whole, at the first of 100, 300 and 600 K where it passes 40%. The test's supercell is smaller than the phonons', and has harmonic constants of its own. A large share need not shift an element's mean frequency much.

| T (K) | All atoms of S1 | F | Si | Sc | As |
| --- | --- | --- | --- | --- | --- |
| 300 | 55% | 63% | 41% | 33% | 33% |

The bars cover the sampling alone. Incoherent scattering, absorption, scattering by several phonons and the modes' widths are left out, as is which Q and E an instrument can reach. With the force constants interpolated between the supercell's own wave vectors, S1 has imaginary modes down to 0.29i THz, which are left out of any sum that meets them. At q = (0, 1/8, 1/4) in the conventional cell's reciprocal axes, interpolation gives 0.29i THz, and a supercell that holds that wave vector gives 0.35 THz. So that mode is an artefact of the interpolation. In S1 55% of the rms force at 300 K isn't harmonic, so its values at that temperature and above are rough. No separate long-range electric term is added to the phonons, so the splitting of longitudinal from transverse optical modes is missing at Γ and rough near it.
